# Absorption with the atoms in motion: Mn2NiHgO6, polymorph S2

The nominal charges in Mn2NiHgO6 are Mn +4, Ni +2, Hg +2 and O -2.

## Absorption with the atoms in motion, of Mn2NiHgO6 in polymorph S2

Structure: S2 (R-3c), 40 atoms
Spins: parallel (Mn↑, Mn↑, Mn↑, Mn↑, Mn↑, Mn↑, Mn↑, Mn↑, Ni↑, Ni↑, Ni↑, Ni↑), held fully ordered at every temperature; U − J: Mn 1.8 eV, Ni 3.2 eV, from the calculation of the Hubbard U

Displacing a supercell's atoms lets light drive transitions that the static crystal forbids, by momentum or by symmetry, and it shifts and smears the allowed ones. So the independent-particle spectrum of the main supercell of 40 atoms, from the calculation of the gap against temperature, is compared at rest and as displaced for 300 K. Each is VASP's, in r²SCAN+rVV10+U at the held density, on a 6×6×2 mesh of 36 distinct wave vectors, with Gaussians of 0.1 eV. It is used up to 5.70 eV, within which the empty bands cover every transition. The density comes from one wave vector and the mesh need not have the crystal's symmetry, so directions that should be alike can differ a little.

### At rest

The least gap on the mesh is 1.6983 eV. VASP printed these diagonal components:

```
  frequency dependent IMAGINARY DIELECTRIC FUNCTION (independent particle, no local field effects) density-density
     E(ev)      X         Y         Z
    1.000000    0.000000    0.000000    0.000000
    1.100000    0.000000    0.000000    0.000000
    1.200000    0.000000    0.000000    0.000000
    1.300000    0.000000    0.000000    0.000000
    1.400000    0.000004    0.000006    0.000000
    1.500000    0.001139    0.001503    0.000175
    1.600000    0.052997    0.057634    0.010079
    1.700000    0.427419    0.417883    0.125932
    1.800000    0.965570    0.966822    0.485963
    1.900000    1.116561    1.198416    0.666884
    2.000000    1.126781    1.124861    0.810766
    2.100000    2.069374    2.023441    2.160337
    2.200000    3.646466    3.827924    4.521533
    2.300000    4.284872    4.459974    4.855994
    2.400000    4.569931    4.733834    4.318307
    2.500000    5.537611    5.611244    6.497505
    2.600000    6.319698    6.423744    8.490544
    2.700000    6.382047    6.452624    7.872412
    2.800000    5.572911    5.502310    7.097992
    2.900000    5.185743    5.211440    7.764190
    3.000000    5.552418    5.690060    8.028472
    3.100000    6.671098    6.761537    7.310271
    3.200000    7.391218    7.387044    6.195501
    3.300000    7.656288    7.653931    5.411755
    3.400000    7.523008    7.359874    4.940796
    3.500000    6.951602    6.879340    5.350884
    3.600000    6.978092    7.069280    6.355242
    3.700000    7.747225    7.669360    6.974952
    3.800000    8.991759    8.618640    7.172449
    3.900000    9.307654    9.251419    7.170302
    4.000000    9.148386    9.119626    7.115304
    4.100000    8.739600    8.757030    7.551650
    4.200000    8.319502    8.320935    8.302641
    4.300000    7.799082    7.845600    8.545342
    4.400000    7.421441    7.421626    8.119349
    4.500000    7.220838    7.205463    8.179001
    4.600000    7.255850    7.275847    8.434331
    4.700000    6.936171    6.951283    8.232248
    4.800000    6.735368    6.752380    7.769742
    4.900000    6.533688    6.423046    7.424461
    5.000000    6.395622    6.388857    7.184153
    5.100000    6.442078    6.556039    6.626696
    5.200000    6.605443    6.556928    6.290770
    5.300000    6.503599    6.310459    6.224462
    5.400000    6.331749    6.219043    6.257374
    5.500000    5.800429    5.856927    6.215547
    5.600000    5.575064    5.579311    5.897964
```

### At 300 K, pattern 1, forward

The least gap on the mesh is 1.2823 eV. VASP printed these diagonal components:

```
  frequency dependent IMAGINARY DIELECTRIC FUNCTION (independent particle, no local field effects) density-density
     E(ev)      X         Y         Z
    1.000000    0.000001    0.000002    0.000001
    1.100000    0.000260    0.000408    0.000233
    1.200000    0.012353    0.015027    0.009204
    1.300000    0.101450    0.096286    0.065134
    1.400000    0.218706    0.232898    0.140156
    1.500000    0.298608    0.387894    0.220332
    1.600000    0.409088    0.507298    0.295407
    1.700000    0.964608    0.931177    0.530251
    1.800000    1.349642    1.232480    1.017031
    1.900000    1.545055    1.911427    1.659636
    2.000000    1.906009    2.608301    2.276233
    2.100000    2.783818    3.297548    3.629358
    2.200000    3.864119    4.278143    5.083219
    2.300000    4.197834    5.176685    6.047287
    2.400000    4.610321    5.790755    6.761381
    2.500000    4.985053    5.761639    7.497139
    2.600000    5.348180    5.629339    7.882137
    2.700000    5.966535    5.774112    7.684918
    2.800000    6.236583    5.872060    7.298949
    2.900000    6.366097    6.136484    7.048265
    3.000000    6.406500    6.763109    6.923947
    3.100000    6.360949    6.704552    6.756243
    3.200000    6.390908    6.797601    6.411236
    3.300000    6.426794    6.734984    6.160725
    3.400000    6.164732    6.596088    5.931717
    3.500000    5.992780    6.783536    5.772538
    3.600000    6.218763    6.992959    5.968283
    3.700000    7.077929    7.536092    6.421725
    3.800000    7.877056    8.133489    6.715345
    3.900000    8.123620    8.431926    6.908453
    4.000000    8.585327    8.522543    7.162530
    4.100000    8.629780    8.381459    7.459207
    4.200000    8.225361    8.336863    7.829522
    4.300000    8.071792    7.979538    8.105334
    4.400000    7.873264    7.462790    8.155307
    4.500000    7.349197    7.158669    7.965376
    4.600000    6.964983    6.934501    7.616345
    4.700000    7.034787    6.900091    7.638051
    4.800000    6.967773    6.692187    7.486564
    4.900000    6.682254    6.374269    6.967499
    5.000000    6.685020    6.171236    6.771345
    5.100000    6.668097    6.131653    6.820323
    5.200000    6.566750    6.173275    6.698244
    5.300000    6.261947    6.077432    6.380714
    5.400000    5.903726    5.917912    6.151683
    5.500000    5.769235    5.778336    5.855861
    5.600000    5.641196    5.637477    5.620363
```

### At 300 K, pattern 1, reversed

The least gap on the mesh is 1.2836 eV. VASP printed these diagonal components:

```
  frequency dependent IMAGINARY DIELECTRIC FUNCTION (independent particle, no local field effects) density-density
     E(ev)      X         Y         Z
    1.000000    0.000002    0.000001    0.000001
    1.100000    0.000370    0.000222    0.000266
    1.200000    0.012202    0.008253    0.009806
    1.300000    0.070468    0.059144    0.069202
    1.400000    0.102654    0.119961    0.123955
    1.500000    0.209462    0.208884    0.170816
    1.600000    0.480747    0.411977    0.387475
    1.700000    0.780176    0.687700    0.670249
    1.800000    1.255744    1.054986    1.036798
    1.900000    2.144485    1.742768    1.770850
    2.000000    2.774727    2.349917    2.413602
    2.100000    3.496522    2.998773    3.197133
    2.200000    4.778510    3.783263    4.034101
    2.300000    5.434730    4.432852    4.744407
    2.400000    5.710100    5.120281    6.017103
    2.500000    6.014467    5.774658    6.913490
    2.600000    6.016498    5.860064    6.904632
    2.700000    6.043480    5.791444    6.710466
    2.800000    6.075100    5.961318    6.442327
    2.900000    6.062327    6.083082    6.574238
    3.000000    6.019921    5.894151    6.805952
    3.100000    6.524919    5.974119    6.738008
    3.200000    7.174928    6.719319    6.408260
    3.300000    7.062428    7.504557    5.984320
    3.400000    7.275173    7.660025    6.087229
    3.500000    7.654808    7.929619    6.410627
    3.600000    7.889802    8.478119    6.669020
    3.700000    8.008252    8.382650    6.953843
    3.800000    8.243341    8.425306    7.067024
    3.900000    8.423662    8.561018    7.213165
    4.000000    8.511595    8.508823    7.499380
    4.100000    8.296827    8.363391    7.775926
    4.200000    8.127166    8.091744    7.966683
    4.300000    7.896443    7.679619    8.004318
    4.400000    7.318390    7.148761    7.917204
    4.500000    6.828470    6.831304    7.906372
    4.600000    6.716990    6.649098    7.626190
    4.700000    6.746723    6.622595    7.293221
    4.800000    6.662003    6.655993    7.089982
    4.900000    6.514924    6.684920    7.026124
    5.000000    6.496569    6.755310    6.538361
    5.100000    6.403679    6.658074    6.118746
    5.200000    6.309224    6.433664    6.059789
    5.300000    6.117523    6.238849    6.062859
    5.400000    5.982783    6.052152    5.815433
    5.500000    5.823660    5.762830    5.516855
    5.600000    5.551328    5.716188    5.191835
```

### At 300 K, pattern 2, forward

The least gap on the mesh is 1.2794 eV. VASP printed these diagonal components:

```
  frequency dependent IMAGINARY DIELECTRIC FUNCTION (independent particle, no local field effects) density-density
     E(ev)      X         Y         Z
    1.000000    0.000005    0.000003    0.000004
    1.100000    0.000888    0.000861    0.000783
    1.200000    0.029598    0.047364    0.027401
    1.300000    0.227431    0.471629    0.211248
    1.400000    0.639814    1.172186    0.535247
    1.500000    0.950283    1.309190    0.875444
    1.600000    1.117348    1.577734    1.433042
    1.700000    1.569707    2.376999    2.182372
    1.800000    2.090671    3.259092    2.643950
    1.900000    2.977517    4.157955    3.360142
    2.000000    3.649742    4.414598    3.938976
    2.100000    4.165557    4.586187    4.475278
    2.200000    4.514342    4.456393    4.640933
    2.300000    4.650148    4.665028    4.841810
    2.400000    5.246381    5.119314    6.060226
    2.500000    5.713735    5.469076    7.453305
    2.600000    5.821328    5.838606    7.507504
    2.700000    5.813651    5.925895    7.333003
    2.800000    5.980165    5.828996    7.020115
    2.900000    6.420995    6.198745    7.077482
    3.000000    6.705991    6.893177    7.166769
    3.100000    6.891125    7.451566    6.690169
    3.200000    7.025990    7.379692    6.315475
    3.300000    7.153661    7.273613    6.125984
    3.400000    7.108618    7.352778    6.043133
    3.500000    7.089912    7.408565    6.207350
    3.600000    7.124225    7.602779    6.588526
    3.700000    7.303612    7.869201    6.736768
    3.800000    7.883110    8.189068    6.566876
    3.900000    8.083783    8.314960    6.608926
    4.000000    7.955951    8.182761    7.055607
    4.100000    7.656436    7.943877    7.390490
    4.200000    7.323994    7.626834    7.635529
    4.300000    7.065411    7.411413    8.007611
    4.400000    6.824973    7.129134    8.253274
    4.500000    6.675095    7.028580    8.062593
    4.600000    6.674432    6.983547    7.990524
    4.700000    6.671124    6.777435    7.740867
    4.800000    6.483914    6.494334    7.388425
    4.900000    6.362087    6.317584    6.991275
    5.000000    6.308094    6.288631    6.660659
    5.100000    6.315453    6.227844    6.388545
    5.200000    6.354603    6.151051    6.210903
    5.300000    6.304838    6.137043    6.054248
    5.400000    6.038977    6.074671    6.026924
    5.500000    5.719996    5.923889    5.940423
    5.600000    5.414768    5.818778    5.667900
```

### At 300 K, pattern 2, reversed

The least gap on the mesh is 1.5322 eV. VASP printed these diagonal components:

```
  frequency dependent IMAGINARY DIELECTRIC FUNCTION (independent particle, no local field effects) density-density
     E(ev)      X         Y         Z
    1.000000    0.000000    0.000000    0.000000
    1.100000    0.000000    0.000000    0.000000
    1.200000    0.000000    0.000000    0.000000
    1.300000    0.000018    0.000027    0.000014
    1.400000    0.003124    0.004258    0.002175
    1.500000    0.086248    0.105559    0.052652
    1.600000    0.482318    0.528063    0.260218
    1.700000    0.959919    0.937771    0.520283
    1.800000    1.282700    1.160675    0.904254
    1.900000    1.887291    1.821670    1.640307
    2.000000    2.554038    2.654642    2.544134
    2.100000    3.218286    3.173093    3.344568
    2.200000    3.999571    3.484970    3.930607
    2.300000    4.427249    4.109934    5.059800
    2.400000    5.130385    5.129033    6.750884
    2.500000    5.764603    5.600049    6.816050
    2.600000    5.937831    5.494179    7.087224
    2.700000    5.532018    5.507509    7.131378
    2.800000    5.547489    5.733133    6.989837
    2.900000    5.935448    5.920675    6.792670
    3.000000    6.546806    6.206136    6.735912
    3.100000    6.803568    6.477536    6.327710
    3.200000    7.076444    6.803766    5.762161
    3.300000    7.122800    6.786912    5.638288
    3.400000    7.406271    6.683100    5.941055
    3.500000    7.759089    6.952299    6.295392
    3.600000    8.103838    7.312065    6.536369
    3.700000    8.354720    7.676786    6.699265
    3.800000    8.391156    8.263100    6.804016
    3.900000    8.424996    8.603096    6.976988
    4.000000    8.621724    8.628362    7.308022
    4.100000    8.511090    8.148411    7.537455
    4.200000    8.159285    7.754893    7.735129
    4.300000    7.709465    7.589105    7.901649
    4.400000    7.464753    7.164361    7.893316
    4.500000    7.160397    6.833370    7.732955
    4.600000    6.987917    6.676073    7.493519
    4.700000    7.105500    6.655301    7.334294
    4.800000    7.003160    6.685644    7.084284
    4.900000    6.825757    6.635610    6.928760
    5.000000    6.715361    6.545430    6.815605
    5.100000    6.699366    6.538320    6.580170
    5.200000    6.532938    6.308569    6.655833
    5.300000    6.219765    6.070714    6.467450
    5.400000    5.921165    5.974299    6.068222
    5.500000    5.679621    5.927819    5.793519
    5.600000    5.488719    5.799129    5.378752
```

### The onset and the weight

VASP's data file has the same curves more finely. Averaged over the three directions, over steps of 0.02 eV, and over each pair of arrangements, they are:

```
E (eV), at rest, pattern 1, pattern 2
1.06 0.0000 0.0000 0.0001
1.08 0.0000 0.0001 0.0002
1.10 0.0000 0.0003 0.0004
1.12 0.0000 0.0007 0.0010
1.14 0.0000 0.0016 0.0024
1.16 0.0000 0.0033 0.0049
1.18 0.0000 0.0063 0.0096
1.20 0.0000 0.0113 0.0177
1.22 0.0000 0.0188 0.0306
1.24 0.0000 0.0294 0.0497
1.26 0.0000 0.0429 0.0762
1.28 0.0000 0.0591 0.1105
1.30 0.0000 0.0770 0.1521
1.32 0.0000 0.0952 0.1992
1.34 0.0000 0.1126 0.2495
1.36 0.0000 0.1285 0.3001
1.38 0.0000 0.1428 0.3484
1.40 0.0000 0.1564 0.3925
1.42 0.0000 0.1705 0.4316
1.44 0.0000 0.1863 0.4662
1.46 0.0001 0.2046 0.4978
1.48 0.0004 0.2257 0.5291
1.50 0.0010 0.2495 0.5637
1.52 0.0024 0.2754 0.6054
1.54 0.0054 0.3037 0.6582
1.56 0.0114 0.3353 0.7247
1.58 0.0223 0.3719 0.8059
1.60 0.0409 0.4159 0.9004
1.62 0.0699 0.4691 1.0049
1.64 0.1120 0.5321 1.1143
1.66 0.1688 0.6038 1.2233
1.68 0.2402 0.6812 1.3273
1.70 0.3243 0.7606 1.4240
1.72 0.4180 0.8388 1.5136
1.74 0.5172 0.9147 1.5992
1.76 0.6178 0.9900 1.6863
1.78 0.7153 1.0695 1.7817
1.80 0.8053 1.1587 1.8913
1.82 0.8827 1.2621 2.0184
1.84 0.9425 1.3813 2.1623
1.86 0.9808 1.5138 2.3187
1.88 0.9967 1.6542 2.4806
1.90 0.9932 1.7953 2.6403
1.92 0.9774 1.9306 2.7918
1.94 0.9600 2.0560 2.9318
1.96 0.9534 2.1709 3.0601
1.98 0.9707 2.2793 3.1792
2.00 1.0237 2.3888 3.2925
2.02 1.1228 2.5094 3.4033
2.04 1.2760 2.6508 3.5132
2.06 1.4881 2.8193 3.6220
2.08 1.7599 3.0157 3.7275
2.10 2.0873 3.2346 3.8266
2.12 2.4598 3.4659 3.9162
2.14 2.8610 3.6973 3.9943
2.16 3.2682 3.9178 4.0610
2.18 3.6549 4.1203 4.1184
2.20 3.9942 4.3023 4.1713
2.22 4.2630 4.4653 4.2264
2.24 4.4470 4.6129 4.2920
2.26 4.5440 4.7496 4.3768
2.28 4.5649 4.8793 4.4875
2.30 4.5321 5.0056 4.6274
2.32 4.4745 5.1318 4.7951
2.34 4.4230 5.2607 4.9840
2.36 4.4050 5.3938 5.1841
2.38 4.4416 5.5306 5.3837
2.40 4.5451 5.6680 5.5714
2.42 4.7186 5.8001 5.7380
2.44 4.9557 5.9198 5.8777
2.46 5.2421 6.0209 5.9887
2.48 5.5579 6.0998 6.0729
2.50 5.8813 6.1566 6.1351
2.52 6.1925 6.1947 6.1815
2.54 6.4763 6.2200 6.2173
2.56 6.7224 6.2387 6.2457
2.58 6.9238 6.2557 6.2672
2.60 7.0744 6.2735 6.2805
2.62 7.1673 6.2918 6.2836
2.64 7.1961 6.3086 6.2756
2.66 7.1575 6.3211 6.2579
2.68 7.0550 6.3276 6.2336
2.70 6.9002 6.3282 6.2074
2.72 6.7126 6.3246 6.1844
2.74 6.5149 6.3192 6.1686
2.76 6.3298 6.3148 6.1628
2.78 6.1747 6.3129 6.1680
2.80 6.0606 6.3146 6.1839
2.82 5.9909 6.3203 6.2094
2.84 5.9632 6.3299 6.2433
2.86 5.9705 6.3433 6.2851
2.88 6.0039 6.3597 6.3345
2.90 6.0544 6.3785 6.3914
2.92 6.1150 6.3985 6.4551
2.94 6.1818 6.4186 6.5232
2.96 6.2544 6.4377 6.5916
2.98 6.3346 6.4547 6.6551
3.00 6.4243 6.4687 6.7082
3.02 6.5237 6.4790 6.7471
3.04 6.6298 6.4861 6.7704
3.06 6.7359 6.4916 6.7799
3.08 6.8332 6.4985 6.7795
3.10 6.9128 6.5103 6.7735
3.12 6.9687 6.5294 6.7656
3.14 6.9995 6.5562 6.7575
3.16 7.0086 6.5885 6.7489
3.18 7.0032 6.6215 6.7391
3.20 6.9912 6.6498 6.7271
3.22 6.9788 6.6688 6.7135
3.24 6.9676 6.6764 6.7000
3.26 6.9551 6.6729 6.6892
3.28 6.9363 6.6614 6.6834
3.30 6.9065 6.6456 6.6839
3.32 6.8639 6.6299 6.6907
3.34 6.8097 6.6175 6.7024
3.36 6.7469 6.6108 6.7175
3.38 6.6787 6.6114 6.7352
3.40 6.6079 6.6196 6.7561
3.42 6.5379 6.6353 6.7819
3.44 6.4737 6.6576 6.8142
3.46 6.4231 6.6857 6.8539
3.48 6.3947 6.7190 6.9005
3.50 6.3960 6.7577 6.9523
3.52 6.4303 6.8021 7.0064
3.54 6.4955 6.8526 7.0605
3.56 6.5848 6.9092 7.1129
3.58 6.6893 6.9709 7.1631
3.60 6.8010 7.0363 7.2112
3.62 6.9161 7.1042 7.2577
3.64 7.0354 7.1738 7.3033
3.66 7.1636 7.2455 7.3485
3.68 7.3060 7.3198 7.3938
3.70 7.4647 7.3968 7.4402
3.72 7.6366 7.4756 7.4882
3.74 7.8130 7.5530 7.5379
3.76 7.9821 7.6252 7.5884
3.78 8.1330 7.6890 7.6374
3.80 8.2593 7.7430 7.6825
3.82 8.3599 7.7883 7.7218
3.84 8.4382 7.8279 7.7548
3.86 8.4987 7.8655 7.7829
3.88 8.5445 7.9037 7.8089
3.90 8.5754 7.9437 7.8356
3.92 8.5887 7.9853 7.8644
3.94 8.5818 8.0267 7.8944
3.96 8.5548 8.0662 7.9227
3.98 8.5119 8.1017 7.9451
4.00 8.4613 8.1312 7.9580
4.02 8.4128 8.1528 7.9590
4.04 8.3751 8.1652 7.9480
4.06 8.3528 8.1681 7.9267
4.08 8.3458 8.1625 7.8978
4.10 8.3497 8.1509 7.8645
4.12 8.3573 8.1366 7.8295
4.14 8.3616 8.1228 7.7950
4.16 8.3570 8.1117 7.7623
4.18 8.3410 8.1034 7.7326
4.20 8.3138 8.0961 7.7062
4.22 8.2774 8.0863 7.6834
4.24 8.2338 8.0699 7.6639
4.26 8.1841 8.0435 7.6470
4.28 8.1276 8.0052 7.6310
4.30 8.0627 7.9556 7.6139
4.32 7.9887 7.8972 7.5934
4.34 7.9065 7.8339 7.5677
4.36 7.8195 7.7695 7.5357
4.38 7.7335 7.7066 7.4976
4.40 7.6550 7.6461 7.4548
4.42 7.5904 7.5868 7.4095
4.44 7.5445 7.5274 7.3643
4.46 7.5203 7.4664 7.3216
4.48 7.5182 7.4036 7.2829
4.50 7.5360 7.3400 7.2491
4.52 7.5682 7.2772 7.2200
4.54 7.6061 7.2179 7.1949
4.56 7.6394 7.1646 7.1728
4.58 7.6577 7.1198 7.1528
4.60 7.6538 7.0854 7.1344
4.62 7.6251 7.0620 7.1174
4.64 7.5748 7.0488 7.1013
4.66 7.5105 7.0433 7.0854
4.68 7.4409 7.0415 7.0681
4.70 7.3737 7.0389 7.0470
4.72 7.3125 7.0315 7.0203
4.74 7.2569 7.0167 6.9866
4.76 7.2032 6.9936 6.9466
4.78 7.1470 6.9627 6.9022
4.80 7.0855 6.9255 6.8567
4.82 7.0192 6.8837 6.8130
4.84 6.9518 6.8392 6.7730
4.86 6.8888 6.7940 6.7373
4.88 6.8355 6.7498 6.7056
4.90 6.7945 6.7086 6.6770
4.92 6.7644 6.6721 6.6503
4.94 6.7410 6.6407 6.6251
4.96 6.7179 6.6142 6.6009
4.98 6.6901 6.5911 6.5778
5.00 6.6560 6.5697 6.5557
5.02 6.6181 6.5485 6.5346
5.04 6.5825 6.5271 6.5144
5.06 6.5560 6.5057 6.4950
5.08 6.5428 6.4854 6.4763
5.10 6.5420 6.4669 6.4583
5.12 6.5476 6.4501 6.4410
5.14 6.5507 6.4342 6.4241
5.16 6.5428 6.4174 6.4071
5.18 6.5199 6.3975 6.3890
5.20 6.4840 6.3732 6.3688
5.22 6.4416 6.3436 6.3451
5.24 6.4016 6.3094 6.3172
5.26 6.3712 6.2715 6.2847
5.28 6.3534 6.2313 6.2483
5.30 6.3465 6.1898 6.2089
5.32 6.3449 6.1476 6.1682
5.34 6.3415 6.1046 6.1278
5.36 6.3300 6.0607 6.0889
5.38 6.3062 6.0160 6.0522
5.40 6.2686 5.9706 6.0174
5.42 6.2180 5.9249 5.9835
5.44 6.1574 5.8796 5.9491
5.46 6.0909 5.8353 5.9127
5.48 6.0231 5.7924 5.8733
5.50 5.9579 5.7512 5.8307
5.52 5.8979 5.7116 5.7852
5.54 5.8430 5.6731 5.7378
5.56 5.7911 5.6353 5.6896
5.58 5.7391 5.5976 5.6416
5.60 5.6838 5.5597 5.5948
5.62 5.6240 5.5217 5.5497
5.64 5.5605 5.4838 5.5067
5.66 5.4963 5.4461 5.4656
```

Each is summed from zero, a row standing for 0.01 eV on either side, and the table gives the photon energy by which the area reaches each value. Areas are used since the mesh leaves spikes in the curve itself.

| Area under ε₂ from zero (eV) | Reached at rest by (eV) | At 300 K, pattern 1 (eV) | At 300 K, pattern 2 (eV) | Shift (meV) |
| --- | --- | --- | --- | --- |
| 0.01 | 1.675 | 1.356 | 1.314 | −340 ± 21 |
| 0.03 | 1.733 | 1.475 | 1.387 | −302 ± 44 |
| 0.1 | 1.831 | 1.662 | 1.529 | −236 ± 67 |
| 0.3 | 2.032 | 1.859 | 1.720 | −243 ± 70 |
| 1 | 2.266 | 2.142 | 2.013 | −189 ± 64 |
| 3 | 2.632 | 2.528 | 2.458 | −139 ± 35 |

The area in each window, in eV, shows how the motion changes the absorption there.

| Window (eV) | At rest | At 300 K |
| --- | --- | --- |
| 1.0 to 1.5 | 0.0000 | 0.0595 ± 0.0235 |
| 1.5 to 2.0 | 0.2648 | 0.7086 ± 0.1669 |
| 2.0 to 2.5 | 1.8508 | 2.2722 ± 0.0213 |
| 2.5 to 3.0 | 3.2336 | 3.1553 ± 0.0067 |
| 3.0 to 3.5 | 3.3860 | 3.3398 ± 0.0371 |
| 3.5 to 4.0 | 3.8559 | 3.7607 ± 0.0037 |
| 4.0 to 4.5 | 4.0346 | 3.8940 ± 0.0681 |
| 4.5 to 5.0 | 3.6031 | 3.4655 ± 0.0041 |
| 5.0 to 5.5 | 3.1958 | 3.1212 ± 0.0044 |

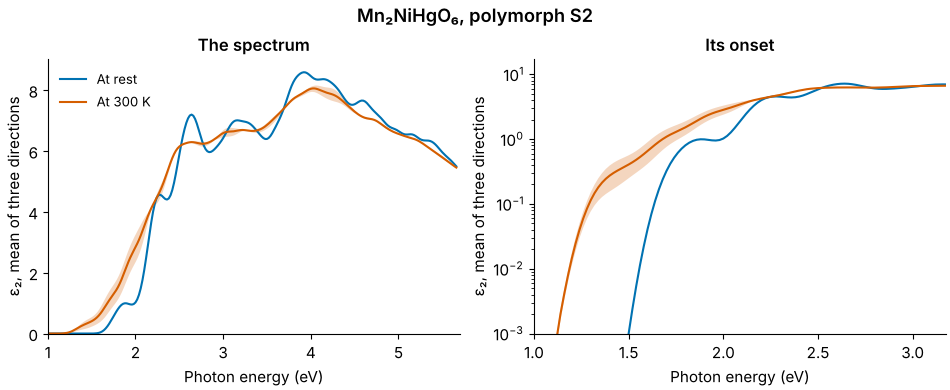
The imaginary part of the permittivity in a supercell of 40 atoms, at rest and displaced as at 300 K, on a linear and a logarithmic scale. The shading spans the two pairs of arrangements. Both curves have the same Gaussian smearing of 0.1 eV.

### Limits

The mesh's least gap at rest is 1.70 eV, against 1.70 eV at the wave vectors where the gap's shift is followed. A mesh this coarse can leave false peaks in either curve, and no finer one was tried.

The smallest areas can follow the smearing's tail and each arrangement's outermost levels, whose least gaps on the mesh are 1.28, 1.28, 1.28 and 1.53 eV. Those depend on the supercell's size, so these shifts aren't the gap's.

Electrons and holes don't interact, the gap is that of r²SCAN+rVV10+U, and spin–orbit coupling, thermal expansion and polar waves longer than the supercell are left out.

The bars are half the difference between two pairs of arrangements, and at least one in the last digit. They cover sampling alone, and two pairs can agree by chance.

The displacements are those of PET-MAD's harmonic phonons, and DFT's restoring work on them is 1.37 times the harmonic one.

### Wall time and hardware

VASP, r²SCAN+rVV10+U with spin, self-consistent density and optical spectrum of a supercell of 40 atoms: a median of 19 min of wall time each (17 to 36 over 5 runs, to the nearest minute), on 60 virtual x86-64 CPUs of shared hosts, with one rank on each or on every other one
